# The electronic structure of AcV9Sn2, state by state

AcV9Sn2 is treated as an alloy, with no charges. A search with the open learned potential PET-OMat (pet-omat-s v1.0.0), an open potential that learned PBE found its low states, of which a few were chosen to stand for the rest. The states were relaxed in DFT (VASP 6.6.1, r²SCAN+rVV10, PAW, a cutoff of 600 eV, no spin-orbit coupling and no U), keeping their symmetry. They were picked by the potential's energies, as the lowest states of the close polymorphs and of some unlike ones, with samples of the orderings, so some low states are left out. The relaxations used a coarser k-mesh than the final energies and bands. Spins started parallel, so other magnetic orders weren't tried here. A structure is given by its space group, its conventional cell in Å and degrees, and one atom of each site, with its Wyckoff position and fractional coordinates. Wave vectors and meshes refer to the primitive cell that was calculated, which isn't always the one printed. An atom's neighbours are those within 1.2 times the distance of its nearest, with each distance scaled by the two atoms' covalent radii, and any within the sum of those radii.

F1-1, one ordering of polymorph F1, has 12 atoms in the cell that was calculated.
Its relaxation, from the learned potential's structure, with the volume in Å³/atom, the pressure in GPa, the largest force in eV/Å and the energy in meV/atom above the last step's:
18.088 +0.23 0.307 +1.80
18.037 +0.11 0.045 +0.14
18.055 +0.02 0.017 0.00
Relaxed:
P-3m1; a 4.373, b 4.373, c 13.083, α 90.0, β 90.0, γ 120.0
Ac 1b 0.000 0.000 0.500
V 2d 0.333 0.667 0.760
V 2d 0.333 0.667 0.122
V 2d 0.333 0.667 0.938
V 1a 0.000 0.000 0.000
V 2c 0.000 0.000 0.804
Sn 2d 0.333 0.667 0.331
Ac has 14 neighbours at 3.35–4.37 Å (uncounted ones from 4.23); V has 10 to 14 neighbours at 2.33–3.08 Å (uncounted ones from 3.08); Sn has 10 neighbours at 2.74–3.35 Å.

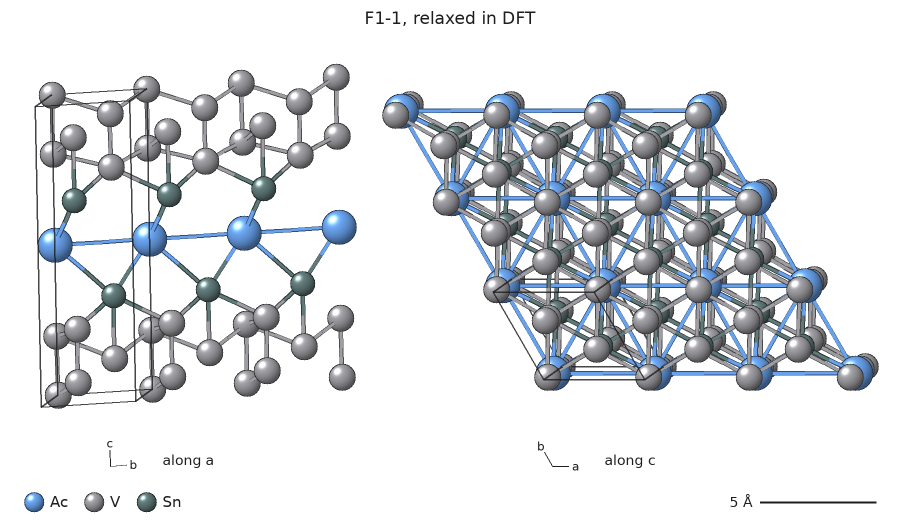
F1-1, relaxed in DFT, seen along a (left) and along c (right), with its conventional cell outlined.

Volume 18.06 Å³/atom. Energy 0.0 meV/atom above DFT's lowest, where the learned potential had 0.0 above its own lowest of these.
On the final k-mesh, 9×9×3, the largest force is 0.064 eV/Å.
It is a metal, with 0.700 states per eV and atom at the Fermi level (0.282 up and 0.419 down), whose weight in the atoms' spheres is 87% V d, 4% V p and 3% Sn p.
The net moment's size is 2.70 μB for the 12 atoms, with V -1.15 to 1.39 in the atoms' spheres.
The relaxation and the bands in r²SCAN+rVV10 took 6688 s on 16 CPU cores (AMD EPYC).
The bands nearest the Fermi level, in eV from it, for the up spin:
Γ: -1.48 -1.41 -1.41 -0.83 -0.69 -0.69 -0.37 -0.37 0.37 0.57 0.57 0.66 0.66 0.87 0.88 1.40
M: -1.30 -1.30 -1.20 -1.18 -0.84 -0.78 -0.74 -0.64 -0.04 0.19 0.35 0.62 0.81 0.87 1.02 1.39
K: -1.04 -1.04 -0.94 -0.91 -0.91 -0.69 -0.63 -0.62 -0.62 -0.30 0.08 0.08 0.18 0.81 0.81 1.52
A: -1.45 -1.40 -1.40 -0.83 -0.72 -0.72 -0.28 -0.28 0.18 0.30 0.30 0.78 0.87 0.87 1.51 1.51
L: -1.34 -1.20 -1.17 -1.06 -1.05 -0.71 -0.64 -0.37 -0.24 0.13 0.22 0.35 0.62 1.02 1.16 1.34
H: -1.01 -1.01 -0.98 -0.91 -0.91 -0.70 -0.62 -0.62 -0.61 -0.29 0.07 0.07 0.16 0.73 0.73 1.49
0.1 of the way from Γ to M: -1.41 -1.40 -1.32 -0.85 -0.71 -0.64 -0.38 -0.38 0.25 0.53 0.53 0.63 0.68 0.90 0.92 1.44
0.2 of the way from Γ to M: -1.39 -1.34 -1.20 -0.89 -0.76 -0.55 -0.44 -0.41 -0.02 0.44 0.47 0.61 0.69 0.92 1.00 1.54
0.3 of the way from Γ to M: -1.32 -1.30 -1.07 -0.92 -0.81 -0.57 -0.50 -0.47 -0.20 0.34 0.41 0.65 0.71 0.96 1.10 1.68
0.4 of the way from Γ to M: -1.28 -1.20 -1.03 -0.95 -0.86 -0.74 -0.55 -0.55 -0.18 0.22 0.39 0.69 0.71 1.01 1.21 1.66
0.5 of the way from Γ to M: -1.27 -1.17 -1.13 -1.02 -0.83 -0.79 -0.61 -0.57 -0.11 0.09 0.40 0.72 0.75 1.08 1.32 1.55
0.6 of the way from Γ to M: -1.41 -1.20 -1.13 -1.07 -0.85 -0.82 -0.57 -0.53 -0.05 -0.04 0.43 0.72 0.80 1.15 1.33 1.42
0.7 of the way from Γ to M: -1.37 -1.24 -1.12 -1.12 -0.90 -0.85 -0.53 -0.42 -0.20 0.04 0.44 0.71 0.81 1.12 1.24 1.27
0.8 of the way from Γ to M: -1.32 -1.24 -1.19 -1.15 -0.90 -0.86 -0.60 -0.38 -0.24 0.12 0.40 0.68 0.81 0.99 1.14 1.30
0.9 of the way from Γ to M: -1.30 -1.26 -1.21 -1.18 -0.87 -0.81 -0.71 -0.53 -0.10 0.18 0.35 0.65 0.80 0.90 1.05 1.39
0.1 of the way from M to K: -1.32 -1.29 -1.19 -1.17 -0.83 -0.78 -0.74 -0.63 -0.06 0.19 0.34 0.61 0.80 0.85 1.02 1.34
0.2 of the way from M to K: -1.37 -1.28 -1.17 -1.14 -0.82 -0.78 -0.75 -0.61 -0.12 0.19 0.31 0.57 0.78 0.80 1.03 1.27
0.3 of the way from M to K: -1.36 -1.27 -1.14 -1.09 -0.82 -0.79 -0.75 -0.58 -0.19 0.15 0.29 0.51 0.69 0.79 1.03 1.24
0.4 of the way from M to K: -1.32 -1.25 -1.09 -1.02 -0.83 -0.79 -0.75 -0.56 -0.27 0.07 0.29 0.44 0.57 0.77 1.00 1.25
0.5 of the way from M to K: -1.30 -1.22 -1.04 -0.96 -0.85 -0.80 -0.74 -0.55 -0.32 -0.06 0.30 0.37 0.45 0.76 0.96 1.30
0.6 of the way from M to K: -1.27 -1.20 -0.98 -0.93 -0.87 -0.80 -0.74 -0.55 -0.33 -0.20 0.29 0.30 0.33 0.75 0.93 1.36
0.7 of the way from M to K: -1.20 -1.18 -0.93 -0.93 -0.88 -0.76 -0.74 -0.57 -0.34 -0.32 0.22 0.23 0.27 0.75 0.90 1.43
0.8 of the way from M to K: -1.17 -1.12 -0.96 -0.92 -0.85 -0.73 -0.70 -0.58 -0.48 -0.30 0.13 0.16 0.23 0.76 0.87 1.50
0.9 of the way from M to K: -1.09 -1.06 -0.96 -0.93 -0.85 -0.71 -0.66 -0.60 -0.59 -0.30 0.08 0.11 0.20 0.79 0.84 1.51
0.1 of the way from K to Γ: -1.19 -1.03 -1.00 -0.88 -0.83 -0.72 -0.67 -0.61 -0.55 -0.32 0.06 0.20 0.28 0.77 0.87 1.51
0.2 of the way from K to Γ: -1.21 -1.05 -1.00 -0.98 -0.86 -0.71 -0.68 -0.61 -0.41 -0.35 0.09 0.43 0.55 0.76 0.92 1.47
0.3 of the way from K to Γ: -1.22 -1.09 -1.09 -0.98 -0.96 -0.72 -0.71 -0.56 -0.41 -0.21 0.15 0.63 0.83 0.90 0.96 1.46
0.4 of the way from K to Γ: -1.22 -1.15 -1.13 -1.03 -0.97 -0.75 -0.72 -0.57 -0.38 -0.06 0.24 0.68 0.95 1.05 1.29 1.47
0.5 of the way from K to Γ: -1.32 -1.18 -1.15 -1.01 -0.95 -0.76 -0.66 -0.63 -0.34 0.05 0.33 0.66 0.92 1.25 1.33 1.47
0.6 of the way from K to Γ: -1.27 -1.20 -1.13 -0.94 -0.93 -0.70 -0.67 -0.55 -0.33 0.13 0.40 0.66 0.83 1.17 1.19 1.61
0.7 of the way from K to Γ: -1.32 -1.25 -1.06 -0.91 -0.88 -0.61 -0.54 -0.39 -0.38 0.21 0.46 0.67 0.73 1.04 1.09 1.68
0.8 of the way from K to Γ: -1.39 -1.30 -1.17 -0.89 -0.79 -0.51 -0.46 -0.43 -0.11 0.34 0.51 0.64 0.69 0.95 1.01 1.58
0.9 of the way from K to Γ: -1.41 -1.38 -1.30 -0.86 -0.72 -0.63 -0.39 -0.38 0.22 0.49 0.55 0.63 0.68 0.90 0.93 1.45
0.1 of the way from Γ to A: -1.47 -1.41 -1.41 -0.83 -0.70 -0.70 -0.36 -0.36 0.36 0.56 0.56 0.68 0.68 0.85 0.92 1.40
0.2 of the way from Γ to A: -1.47 -1.41 -1.41 -0.83 -0.70 -0.70 -0.36 -0.36 0.34 0.52 0.52 0.71 0.71 0.83 0.99 1.41
0.3 of the way from Γ to A: -1.47 -1.41 -1.41 -0.83 -0.70 -0.70 -0.35 -0.35 0.31 0.48 0.48 0.75 0.75 0.81 1.06 1.42
0.4 of the way from Γ to A: -1.46 -1.41 -1.41 -0.83 -0.70 -0.70 -0.34 -0.34 0.28 0.44 0.44 0.78 0.78 0.81 1.15 1.43
0.5 of the way from Γ to A: -1.46 -1.41 -1.41 -0.83 -0.71 -0.71 -0.32 -0.32 0.25 0.40 0.40 0.80 0.81 0.81 1.25 1.45
0.6 of the way from Γ to A: -1.46 -1.40 -1.40 -0.83 -0.71 -0.71 -0.31 -0.31 0.23 0.37 0.37 0.79 0.83 0.83 1.35 1.46
0.7 of the way from Γ to A: -1.46 -1.40 -1.40 -0.83 -0.71 -0.71 -0.30 -0.30 0.21 0.34 0.34 0.79 0.85 0.85 1.46 1.48
0.8 of the way from Γ to A: -1.45 -1.40 -1.40 -0.83 -0.72 -0.72 -0.28 -0.28 0.20 0.32 0.32 0.78 0.86 0.86 1.49 1.49
0.9 of the way from Γ to A: -1.45 -1.40 -1.40 -0.83 -0.72 -0.72 -0.28 -0.28 0.19 0.30 0.30 0.78 0.87 0.87 1.50 1.50
0.1 of the way from A to L: -1.40 -1.39 -1.35 -0.83 -0.73 -0.72 -0.30 -0.29 0.10 0.29 0.31 0.78 0.85 0.88 1.36 1.51
0.2 of the way from A to L: -1.39 -1.33 -1.24 -0.83 -0.77 -0.72 -0.38 -0.36 -0.03 0.25 0.32 0.76 0.82 0.92 1.23 1.53
0.3 of the way from A to L: -1.31 -1.29 -1.12 -0.84 -0.82 -0.79 -0.47 -0.47 -0.08 0.20 0.30 0.73 0.77 1.00 1.16 1.59
0.4 of the way from A to L: -1.22 -1.20 -1.08 -0.93 -0.86 -0.81 -0.57 -0.53 -0.05 0.17 0.25 0.69 0.72 1.11 1.14 1.67
0.5 of the way from A to L: -1.24 -1.16 -1.11 -1.07 -0.84 -0.75 -0.65 -0.52 0.01 0.14 0.20 0.65 0.68 1.17 1.26 1.56
0.6 of the way from A to L: -1.32 -1.21 -1.19 -1.09 -0.79 -0.74 -0.66 -0.46 0.00 0.06 0.25 0.59 0.65 1.25 1.35 1.42
0.7 of the way from A to L: -1.33 -1.30 -1.20 -1.10 -0.82 -0.78 -0.52 -0.41 -0.16 0.08 0.30 0.51 0.63 1.19 1.27 1.36
0.8 of the way from A to L: -1.39 -1.25 -1.14 -1.13 -0.87 -0.84 -0.38 -0.38 -0.34 0.10 0.32 0.41 0.63 1.12 1.14 1.46
0.9 of the way from A to L: -1.38 -1.22 -1.16 -1.08 -0.99 -0.80 -0.52 -0.37 -0.28 0.11 0.26 0.36 0.62 1.05 1.13 1.37
0.1 of the way from L to H: -1.33 -1.19 -1.17 -1.06 -1.06 -0.73 -0.64 -0.35 -0.28 0.15 0.22 0.34 0.61 0.95 1.21 1.31
0.2 of the way from L to H: -1.31 -1.18 -1.16 -1.08 -1.04 -0.76 -0.64 -0.37 -0.30 0.17 0.23 0.30 0.57 0.84 1.25 1.30
0.3 of the way from L to H: -1.31 -1.15 -1.14 -1.08 -1.00 -0.79 -0.65 -0.46 -0.24 0.17 0.22 0.27 0.52 0.71 1.21 1.38
0.4 of the way from L to H: -1.32 -1.15 -1.10 -1.04 -0.95 -0.82 -0.69 -0.52 -0.20 0.13 0.17 0.27 0.47 0.58 1.16 1.45
0.5 of the way from L to H: -1.31 -1.14 -1.05 -0.98 -0.90 -0.85 -0.75 -0.54 -0.20 0.05 0.13 0.27 0.43 0.45 1.10 1.51
0.6 of the way from L to H: -1.27 -1.12 -0.99 -0.91 -0.88 -0.86 -0.79 -0.54 -0.27 -0.05 0.12 0.26 0.34 0.43 1.03 1.51
0.7 of the way from L to H: -1.24 -1.09 -0.93 -0.91 -0.89 -0.84 -0.75 -0.54 -0.38 -0.15 0.10 0.24 0.24 0.49 0.95 1.49
0.8 of the way from L to H: -1.15 -1.06 -0.93 -0.93 -0.88 -0.78 -0.70 -0.55 -0.50 -0.23 0.08 0.15 0.21 0.57 0.88 1.48
0.9 of the way from L to H: -1.07 -1.02 -0.95 -0.95 -0.87 -0.72 -0.65 -0.59 -0.58 -0.28 0.07 0.10 0.17 0.66 0.80 1.49
0.1 of the way from H to A: -1.10 -1.02 -0.98 -0.91 -0.88 -0.73 -0.64 -0.60 -0.54 -0.29 0.09 0.13 0.27 0.63 0.81 1.50
0.2 of the way from H to A: -1.14 -1.04 -1.01 -0.97 -0.92 -0.70 -0.62 -0.60 -0.39 -0.32 0.16 0.27 0.55 0.62 0.82 1.53
0.3 of the way from H to A: -1.24 -1.13 -1.08 -0.99 -0.99 -0.64 -0.62 -0.60 -0.36 -0.21 0.27 0.39 0.71 0.78 0.93 1.58
0.4 of the way from H to A: -1.27 -1.23 -1.18 -1.03 -0.97 -0.69 -0.62 -0.53 -0.37 -0.05 0.36 0.48 0.64 1.04 1.27 1.51
0.5 of the way from H to A: -1.30 -1.23 -1.16 -1.04 -0.96 -0.73 -0.67 -0.44 -0.34 0.06 0.35 0.59 0.63 1.20 1.31 1.60
0.6 of the way from H to A: -1.31 -1.09 -1.08 -1.01 -0.99 -0.77 -0.70 -0.37 -0.28 0.12 0.30 0.66 0.72 1.14 1.15 1.68
0.7 of the way from H to A: -1.29 -1.18 -1.09 -0.88 -0.83 -0.83 -0.62 -0.34 -0.20 0.17 0.30 0.69 0.81 1.01 1.11 1.66
0.8 of the way from H to A: -1.34 -1.30 -1.21 -0.83 -0.79 -0.72 -0.46 -0.32 -0.09 0.23 0.32 0.74 0.83 0.92 1.19 1.56
0.9 of the way from H to A: -1.40 -1.38 -1.34 -0.83 -0.73 -0.71 -0.32 -0.29 0.08 0.29 0.31 0.77 0.85 0.88 1.33 1.51
0.1 of the way from L to M: -1.34 -1.20 -1.17 -1.06 -1.06 -0.72 -0.64 -0.38 -0.23 0.13 0.23 0.36 0.62 1.02 1.16 1.34
0.2 of the way from L to M: -1.33 -1.20 -1.17 -1.08 -1.06 -0.72 -0.64 -0.40 -0.22 0.14 0.24 0.37 0.62 1.02 1.15 1.34
0.3 of the way from L to M: -1.31 -1.20 -1.17 -1.10 -1.06 -0.72 -0.64 -0.44 -0.19 0.15 0.26 0.40 0.62 1.02 1.14 1.35
0.4 of the way from L to M: -1.30 -1.20 -1.17 -1.13 -1.05 -0.73 -0.64 -0.48 -0.16 0.16 0.29 0.44 0.62 1.02 1.12 1.35
0.5 of the way from L to M: -1.29 -1.20 -1.17 -1.17 -1.03 -0.73 -0.64 -0.53 -0.13 0.17 0.31 0.49 0.62 1.02 1.09 1.36
0.6 of the way from L to M: -1.29 -1.21 -1.20 -1.18 -1.00 -0.74 -0.64 -0.59 -0.10 0.18 0.32 0.55 0.62 1.02 1.06 1.37
0.7 of the way from L to M: -1.29 -1.24 -1.20 -1.18 -0.96 -0.74 -0.64 -0.64 -0.07 0.18 0.33 0.62 0.62 1.02 1.02 1.38
0.8 of the way from L to M: -1.29 -1.27 -1.20 -1.18 -0.92 -0.74 -0.69 -0.64 -0.05 0.19 0.34 0.62 0.69 0.97 1.02 1.39
0.9 of the way from L to M: -1.30 -1.29 -1.20 -1.18 -0.87 -0.75 -0.74 -0.64 -0.04 0.19 0.35 0.62 0.76 0.91 1.02 1.39
0.1 of the way from H to K: -1.01 -1.01 -0.97 -0.91 -0.91 -0.70 -0.62 -0.62 -0.61 -0.29 0.07 0.07 0.16 0.73 0.73 1.49
0.2 of the way from H to K: -1.01 -1.01 -0.97 -0.91 -0.91 -0.70 -0.62 -0.62 -0.61 -0.29 0.07 0.07 0.16 0.74 0.74 1.50
0.3 of the way from H to K: -1.02 -1.02 -0.97 -0.91 -0.91 -0.70 -0.62 -0.62 -0.61 -0.29 0.07 0.07 0.16 0.74 0.74 1.50
0.4 of the way from H to K: -1.02 -1.02 -0.96 -0.91 -0.91 -0.70 -0.62 -0.62 -0.62 -0.29 0.07 0.07 0.17 0.76 0.76 1.50
0.5 of the way from H to K: -1.03 -1.03 -0.96 -0.91 -0.91 -0.70 -0.62 -0.62 -0.62 -0.29 0.08 0.08 0.17 0.77 0.77 1.51
0.6 of the way from H to K: -1.03 -1.03 -0.95 -0.91 -0.91 -0.69 -0.62 -0.62 -0.62 -0.29 0.08 0.08 0.17 0.78 0.78 1.51
0.7 of the way from H to K: -1.03 -1.03 -0.95 -0.91 -0.91 -0.69 -0.63 -0.62 -0.62 -0.29 0.08 0.08 0.18 0.79 0.79 1.52
0.8 of the way from H to K: -1.04 -1.04 -0.94 -0.91 -0.91 -0.69 -0.63 -0.62 -0.62 -0.29 0.08 0.08 0.18 0.80 0.80 1.52
0.9 of the way from H to K: -1.04 -1.04 -0.94 -0.91 -0.91 -0.69 -0.63 -0.62 -0.62 -0.30 0.08 0.08 0.18 0.81 0.81 1.52
The bands nearest the Fermi level, in eV from it, for the down spin:
Γ: -1.45 -1.45 -0.81 -0.65 -0.65 -0.12 -0.12 -0.04 0.45 0.45 0.68 0.80 0.80 0.86 1.13 1.13
M: -1.29 -1.26 -1.17 -0.81 -0.67 -0.59 -0.40 -0.30 -0.30 -0.08 0.22 0.61 0.76 0.82 0.93 1.14
K: -1.04 -1.04 -0.98 -0.80 -0.73 -0.73 -0.49 -0.49 -0.43 0.22 0.22 0.43 0.43 0.88 1.02 1.16
A: -1.45 -1.45 -0.52 -0.52 -0.41 -0.33 -0.33 -0.20 0.04 0.50 0.50 0.79 0.79 1.14 1.14 1.60
L: -1.31 -1.23 -1.15 -0.79 -0.78 -0.43 -0.40 -0.30 -0.21 -0.10 -0.05 0.57 0.73 0.81 0.82 1.33
H: -1.10 -1.10 -0.98 -0.83 -0.73 -0.73 -0.49 -0.49 -0.43 0.22 0.22 0.42 0.42 0.89 1.01 1.11
0.1 of the way from Γ to M: -1.44 -1.43 -0.76 -0.66 -0.65 -0.15 -0.14 -0.04 0.43 0.44 0.69 0.74 0.82 0.84 1.09 1.10
0.2 of the way from Γ to M: -1.39 -1.35 -0.69 -0.69 -0.62 -0.23 -0.20 -0.04 0.34 0.40 0.63 0.75 0.81 0.85 1.03 1.04
0.3 of the way from Γ to M: -1.33 -1.23 -0.73 -0.72 -0.57 -0.34 -0.28 -0.03 0.23 0.34 0.51 0.77 0.88 0.89 0.93 1.02
0.4 of the way from Γ to M: -1.25 -1.08 -0.81 -0.78 -0.71 -0.37 -0.34 -0.01 0.20 0.25 0.41 0.81 0.82 0.92 0.93 1.06
0.5 of the way from Γ to M: -1.16 -0.99 -0.98 -0.88 -0.78 -0.46 -0.34 -0.04 0.15 0.27 0.35 0.68 0.79 0.91 0.97 1.14
0.6 of the way from Γ to M: -1.24 -1.09 -1.02 -0.93 -0.68 -0.53 -0.38 -0.11 0.03 0.34 0.38 0.53 0.70 0.88 1.03 1.16
0.7 of the way from Γ to M: -1.40 -1.14 -1.09 -0.85 -0.66 -0.47 -0.45 -0.21 -0.09 0.28 0.39 0.48 0.63 0.85 1.05 1.13
0.8 of the way from Γ to M: -1.36 -1.18 -1.17 -0.74 -0.72 -0.53 -0.38 -0.30 -0.19 0.12 0.29 0.56 0.67 0.83 1.00 1.12
0.9 of the way from Γ to M: -1.32 -1.23 -1.18 -0.78 -0.66 -0.60 -0.37 -0.33 -0.26 -0.02 0.23 0.60 0.73 0.82 0.95 1.13
0.1 of the way from M to K: -1.29 -1.27 -1.15 -0.81 -0.66 -0.60 -0.40 -0.30 -0.29 -0.07 0.22 0.60 0.74 0.83 0.93 1.15
0.2 of the way from M to K: -1.28 -1.26 -1.09 -0.84 -0.65 -0.63 -0.39 -0.32 -0.28 -0.04 0.20 0.57 0.70 0.85 0.93 1.17
0.3 of the way from M to K: -1.26 -1.24 -1.04 -0.88 -0.65 -0.65 -0.39 -0.33 -0.26 0.01 0.19 0.51 0.66 0.87 0.94 1.21
0.4 of the way from M to K: -1.22 -1.21 -0.98 -0.93 -0.67 -0.67 -0.40 -0.34 -0.25 0.05 0.19 0.43 0.63 0.89 0.95 1.13
0.5 of the way from M to K: -1.18 -1.17 -0.99 -0.91 -0.69 -0.68 -0.40 -0.34 -0.27 0.10 0.22 0.35 0.60 0.90 0.96 1.06
0.6 of the way from M to K: -1.12 -1.12 -1.05 -0.86 -0.73 -0.69 -0.41 -0.36 -0.30 0.14 0.27 0.28 0.57 0.93 0.95 1.03
0.7 of the way from M to K: -1.09 -1.07 -1.07 -0.82 -0.76 -0.70 -0.42 -0.38 -0.36 0.17 0.24 0.32 0.54 0.91 0.96 1.05
0.8 of the way from M to K: -1.11 -1.03 -1.02 -0.81 -0.77 -0.70 -0.44 -0.43 -0.41 0.20 0.23 0.36 0.50 0.89 0.99 1.09
0.9 of the way from M to K: -1.09 -1.02 -0.99 -0.80 -0.76 -0.71 -0.49 -0.47 -0.42 0.22 0.22 0.40 0.46 0.88 1.01 1.13
0.1 of the way from K to Γ: -1.06 -1.04 -0.98 -0.84 -0.76 -0.70 -0.48 -0.41 -0.41 0.19 0.26 0.40 0.47 0.87 1.01 1.14
0.2 of the way from K to Γ: -1.14 -1.08 -1.00 -0.93 -0.77 -0.70 -0.43 -0.33 -0.30 0.16 0.33 0.41 0.47 0.89 1.03 1.18
0.3 of the way from K to Γ: -1.18 -1.12 -1.07 -1.00 -0.79 -0.74 -0.36 -0.23 -0.18 0.18 0.40 0.42 0.49 0.96 1.07 1.18
0.4 of the way from K to Γ: -1.16 -1.11 -1.10 -1.03 -0.81 -0.80 -0.31 -0.12 -0.07 0.21 0.40 0.41 0.66 1.01 1.11 1.15
0.5 of the way from K to Γ: -1.14 -1.11 -0.99 -0.93 -0.88 -0.77 -0.27 -0.01 0.02 0.18 0.41 0.49 0.82 0.95 1.13 1.16
0.6 of the way from K to Γ: -1.19 -1.14 -0.88 -0.80 -0.75 -0.63 -0.26 0.03 0.09 0.17 0.43 0.61 0.86 0.89 1.13 1.13
0.7 of the way from K to Γ: -1.31 -1.22 -0.79 -0.71 -0.59 -0.42 -0.29 -0.01 0.17 0.27 0.50 0.75 0.80 0.84 1.03 1.14
0.8 of the way from K to Γ: -1.39 -1.32 -0.72 -0.66 -0.62 -0.25 -0.24 -0.03 0.30 0.37 0.61 0.75 0.80 0.89 0.93 1.12
0.9 of the way from K to Γ: -1.44 -1.41 -0.75 -0.66 -0.65 -0.15 -0.15 -0.04 0.42 0.43 0.70 0.72 0.82 0.84 1.06 1.11
0.1 of the way from Γ to A: -1.45 -1.45 -0.80 -0.65 -0.65 -0.12 -0.12 -0.04 0.45 0.45 0.62 0.80 0.80 0.92 1.13 1.13
0.2 of the way from Γ to A: -1.45 -1.45 -0.77 -0.64 -0.64 -0.14 -0.14 -0.04 0.45 0.45 0.52 0.80 0.80 1.03 1.13 1.13
0.3 of the way from Γ to A: -1.45 -1.45 -0.74 -0.63 -0.63 -0.16 -0.16 -0.05 0.42 0.46 0.46 0.80 0.80 1.13 1.13 1.15
0.4 of the way from Γ to A: -1.45 -1.45 -0.69 -0.62 -0.62 -0.18 -0.18 -0.05 0.32 0.47 0.47 0.80 0.80 1.14 1.14 1.28
0.5 of the way from Γ to A: -1.45 -1.45 -0.64 -0.60 -0.60 -0.21 -0.21 -0.06 0.24 0.48 0.48 0.80 0.80 1.14 1.14 1.41
0.6 of the way from Γ to A: -1.45 -1.45 -0.59 -0.58 -0.58 -0.24 -0.24 -0.07 0.16 0.48 0.48 0.80 0.80 1.14 1.14 1.53
0.7 of the way from Γ to A: -1.45 -1.45 -0.56 -0.56 -0.53 -0.27 -0.27 -0.10 0.10 0.49 0.49 0.80 0.80 1.14 1.14 1.59
0.8 of the way from Γ to A: -1.45 -1.45 -0.54 -0.54 -0.47 -0.30 -0.30 -0.14 0.07 0.50 0.50 0.79 0.79 1.14 1.14 1.60
0.9 of the way from Γ to A: -1.45 -1.45 -0.53 -0.53 -0.43 -0.32 -0.32 -0.18 0.05 0.50 0.50 0.79 0.79 1.14 1.14 1.60
0.1 of the way from A to L: -1.46 -1.43 -0.54 -0.53 -0.39 -0.35 -0.34 -0.18 0.03 0.48 0.50 0.75 0.81 1.10 1.12 1.58
0.2 of the way from A to L: -1.43 -1.36 -0.58 -0.56 -0.46 -0.38 -0.31 -0.14 0.00 0.44 0.46 0.69 0.84 1.03 1.07 1.50
0.3 of the way from A to L: -1.28 -1.24 -0.64 -0.63 -0.60 -0.43 -0.24 -0.07 -0.03 0.35 0.37 0.70 0.85 0.96 1.01 1.40
0.4 of the way from A to L: -1.14 -1.09 -0.79 -0.72 -0.72 -0.50 -0.20 -0.10 0.07 0.27 0.30 0.73 0.80 0.94 0.95 1.33
0.5 of the way from A to L: -1.06 -0.97 -0.97 -0.81 -0.76 -0.57 -0.25 -0.11 0.17 0.21 0.28 0.68 0.72 0.90 0.96 1.30
0.6 of the way from A to L: -1.15 -1.07 -0.98 -0.82 -0.68 -0.64 -0.33 -0.14 0.12 0.17 0.40 0.51 0.66 0.86 0.96 1.32
0.7 of the way from A to L: -1.31 -1.13 -1.05 -0.80 -0.71 -0.53 -0.40 -0.19 0.03 0.10 0.33 0.51 0.62 0.84 0.91 1.35
0.8 of the way from A to L: -1.32 -1.19 -1.11 -0.79 -0.75 -0.44 -0.41 -0.26 -0.05 -0.04 0.14 0.57 0.64 0.82 0.85 1.35
0.9 of the way from A to L: -1.30 -1.22 -1.14 -0.79 -0.77 -0.45 -0.35 -0.33 -0.17 -0.09 0.00 0.58 0.70 0.82 0.82 1.34
0.1 of the way from L to H: -1.31 -1.23 -1.16 -0.82 -0.76 -0.44 -0.39 -0.31 -0.23 -0.09 -0.05 0.57 0.71 0.81 0.82 1.33
0.2 of the way from L to H: -1.26 -1.22 -1.18 -0.86 -0.74 -0.45 -0.37 -0.33 -0.25 -0.06 -0.03 0.56 0.68 0.82 0.85 1.29
0.3 of the way from L to H: -1.21 -1.20 -1.16 -0.91 -0.74 -0.49 -0.36 -0.34 -0.28 -0.01 0.00 0.52 0.65 0.82 0.87 1.20
0.4 of the way from L to H: -1.21 -1.17 -1.09 -0.96 -0.73 -0.56 -0.39 -0.32 -0.30 0.04 0.06 0.46 0.65 0.80 0.91 1.11
0.5 of the way from L to H: -1.20 -1.14 -1.05 -0.97 -0.74 -0.63 -0.40 -0.32 -0.31 0.08 0.12 0.39 0.68 0.75 0.95 1.03
0.6 of the way from L to H: -1.18 -1.10 -1.07 -0.91 -0.74 -0.69 -0.41 -0.35 -0.33 0.12 0.19 0.33 0.69 0.73 0.97 0.99
0.7 of the way from L to H: -1.15 -1.10 -1.05 -0.85 -0.74 -0.74 -0.42 -0.39 -0.38 0.16 0.25 0.29 0.62 0.81 0.92 1.02
0.8 of the way from L to H: -1.14 -1.09 -1.01 -0.83 -0.76 -0.72 -0.45 -0.44 -0.41 0.19 0.26 0.31 0.55 0.90 0.91 1.05
0.9 of the way from L to H: -1.13 -1.07 -0.99 -0.83 -0.76 -0.72 -0.49 -0.47 -0.42 0.21 0.24 0.37 0.48 0.89 0.99 1.07
0.1 of the way from H to A: -1.09 -1.07 -0.99 -0.85 -0.77 -0.71 -0.48 -0.42 -0.41 0.23 0.23 0.34 0.53 0.88 1.00 1.02
0.2 of the way from H to A: -1.14 -1.14 -0.98 -0.92 -0.78 -0.70 -0.42 -0.32 -0.31 0.23 0.28 0.30 0.62 0.86 0.99 1.00
0.3 of the way from H to A: -1.15 -1.14 -0.99 -0.97 -0.82 -0.69 -0.36 -0.21 -0.19 0.21 0.29 0.41 0.68 0.87 0.98 1.02
0.4 of the way from H to A: -1.11 -1.07 -1.01 -0.97 -0.85 -0.72 -0.29 -0.11 -0.07 0.18 0.35 0.52 0.65 0.92 1.00 1.08
0.5 of the way from H to A: -1.12 -1.04 -0.95 -0.87 -0.81 -0.77 -0.21 -0.03 -0.01 0.16 0.42 0.58 0.59 0.99 1.04 1.12
0.6 of the way from H to A: -1.19 -1.05 -0.89 -0.75 -0.73 -0.69 -0.14 -0.06 0.07 0.09 0.50 0.56 0.67 1.02 1.09 1.14
0.7 of the way from H to A: -1.27 -1.20 -0.74 -0.62 -0.62 -0.55 -0.16 -0.08 -0.01 0.20 0.54 0.58 0.79 0.96 1.09 1.28
0.8 of the way from H to A: -1.40 -1.35 -0.61 -0.56 -0.47 -0.43 -0.27 -0.12 -0.01 0.36 0.51 0.65 0.86 0.98 1.09 1.44
0.9 of the way from H to A: -1.46 -1.43 -0.54 -0.53 -0.38 -0.36 -0.34 -0.18 0.03 0.47 0.50 0.74 0.81 1.09 1.12 1.57
0.1 of the way from L to M: -1.31 -1.24 -1.16 -0.78 -0.78 -0.44 -0.40 -0.30 -0.21 -0.12 -0.03 0.57 0.73 0.81 0.82 1.33
0.2 of the way from L to M: -1.31 -1.25 -1.16 -0.78 -0.77 -0.47 -0.40 -0.30 -0.19 -0.16 0.01 0.58 0.73 0.81 0.82 1.32
0.3 of the way from L to M: -1.31 -1.27 -1.17 -0.78 -0.74 -0.50 -0.39 -0.30 -0.19 -0.17 0.05 0.58 0.74 0.82 0.82 1.31
0.4 of the way from L to M: -1.31 -1.29 -1.18 -0.79 -0.72 -0.53 -0.39 -0.30 -0.22 -0.14 0.09 0.58 0.74 0.82 0.83 1.30
0.5 of the way from L to M: -1.31 -1.28 -1.20 -0.79 -0.70 -0.55 -0.39 -0.30 -0.24 -0.12 0.13 0.59 0.74 0.82 0.84 1.27
0.6 of the way from L to M: -1.30 -1.25 -1.22 -0.80 -0.68 -0.57 -0.39 -0.30 -0.26 -0.10 0.16 0.60 0.75 0.82 0.86 1.24
0.7 of the way from L to M: -1.30 -1.23 -1.22 -0.80 -0.67 -0.59 -0.40 -0.30 -0.28 -0.09 0.19 0.60 0.75 0.82 0.88 1.21
0.8 of the way from L to M: -1.30 -1.25 -1.19 -0.81 -0.66 -0.60 -0.40 -0.30 -0.29 -0.08 0.21 0.61 0.76 0.82 0.90 1.17
0.9 of the way from L to M: -1.29 -1.26 -1.18 -0.81 -0.66 -0.59 -0.40 -0.30 -0.29 -0.08 0.22 0.61 0.76 0.82 0.92 1.15
0.1 of the way from H to K: -1.09 -1.09 -0.98 -0.83 -0.73 -0.73 -0.49 -0.49 -0.43 0.22 0.22 0.42 0.42 0.89 1.01 1.11
0.2 of the way from H to K: -1.09 -1.09 -0.98 -0.83 -0.73 -0.73 -0.49 -0.49 -0.43 0.22 0.22 0.42 0.42 0.89 1.01 1.12
0.3 of the way from H to K: -1.08 -1.08 -0.98 -0.82 -0.73 -0.73 -0.49 -0.49 -0.43 0.22 0.22 0.42 0.42 0.89 1.02 1.12
0.4 of the way from H to K: -1.07 -1.07 -0.98 -0.82 -0.73 -0.73 -0.49 -0.49 -0.43 0.22 0.22 0.42 0.42 0.88 1.02 1.13
0.5 of the way from H to K: -1.06 -1.06 -0.98 -0.82 -0.73 -0.73 -0.49 -0.49 -0.43 0.22 0.22 0.42 0.42 0.88 1.02 1.14
0.6 of the way from H to K: -1.06 -1.06 -0.98 -0.81 -0.73 -0.73 -0.49 -0.49 -0.43 0.22 0.22 0.43 0.43 0.88 1.02 1.14
0.7 of the way from H to K: -1.05 -1.05 -0.98 -0.81 -0.73 -0.73 -0.49 -0.49 -0.43 0.22 0.22 0.43 0.43 0.88 1.02 1.15
0.8 of the way from H to K: -1.04 -1.04 -0.98 -0.80 -0.73 -0.73 -0.49 -0.49 -0.43 0.22 0.22 0.43 0.43 0.88 1.02 1.15
0.9 of the way from H to K: -1.04 -1.04 -0.98 -0.80 -0.73 -0.73 -0.49 -0.49 -0.43 0.22 0.22 0.43 0.43 0.88 1.02 1.16
The density of states per eV and atom, smeared by 0.1 eV, against the energy in eV from the Fermi level. An orbital's share counts only what lies in the atoms' spheres. Energies with no states are left out. Columns: total, V p, V d, Sn s, Sn p, Ac d, up, down.
-8.0: 0.31 0.01 0.01 0.11 0.00 0.00 0.13 0.18
-7.8: 0.34 0.01 0.01 0.12 0.00 0.00 0.17 0.17
-7.6: 0.27 0.01 0.01 0.10 0.00 0.00 0.14 0.13
-7.4: 0.07 0.00 0.00 0.02 0.00 0.00 0.05 0.01
-6.2: 0.03 0.00 0.00 0.00 0.00 0.00 0.01 0.01
-6.0: 0.05 0.00 0.00 0.00 0.00 0.00 0.03 0.03
-5.8: 0.08 0.00 0.00 0.00 0.00 0.00 0.04 0.04
-5.6: 0.04 0.00 0.00 0.00 0.00 0.00 0.02 0.02
-5.4: 0.10 0.00 0.00 0.00 0.00 0.00 0.05 0.05
-5.2: 0.07 0.00 0.00 0.00 0.00 0.00 0.03 0.03
-5.0: 0.07 0.00 0.00 0.00 0.00 0.00 0.05 0.02
-4.8: 0.20 0.01 0.01 0.00 0.01 0.00 0.12 0.08
-4.6: 0.17 0.01 0.01 0.00 0.01 0.00 0.10 0.07
-4.4: 0.31 0.01 0.02 0.01 0.03 0.00 0.20 0.11
-4.2: 0.38 0.01 0.03 0.01 0.03 0.00 0.17 0.20
-4.0: 0.33 0.01 0.04 0.00 0.03 0.00 0.13 0.20
-3.8: 0.39 0.01 0.06 0.00 0.04 0.00 0.19 0.21
-3.6: 0.51 0.02 0.10 0.00 0.05 0.00 0.28 0.23
-3.4: 0.60 0.02 0.15 0.00 0.05 0.00 0.33 0.27
-3.2: 0.70 0.02 0.22 0.00 0.04 0.00 0.36 0.34
-3.0: 0.82 0.02 0.30 0.00 0.05 0.00 0.40 0.42
-2.8: 0.92 0.03 0.36 0.00 0.05 0.01 0.45 0.47
-2.6: 0.95 0.03 0.41 0.00 0.05 0.00 0.54 0.42
-2.4: 1.06 0.03 0.47 0.00 0.06 0.01 0.59 0.48
-2.2: 1.05 0.03 0.45 0.00 0.09 0.01 0.61 0.44
-2.0: 1.25 0.03 0.54 0.00 0.11 0.02 0.57 0.68
-1.8: 1.14 0.03 0.56 0.00 0.08 0.01 0.51 0.63
-1.6: 1.35 0.04 0.75 0.00 0.05 0.01 0.85 0.50
-1.4: 1.67 0.05 0.94 0.00 0.05 0.01 0.99 0.68
-1.2: 1.71 0.06 0.96 0.00 0.06 0.01 0.94 0.77
-1.0: 1.32 0.05 0.71 0.00 0.05 0.01 0.72 0.60
-0.8: 1.35 0.05 0.73 0.00 0.04 0.02 0.73 0.62
-0.6: 1.02 0.04 0.52 0.00 0.04 0.02 0.55 0.48
-0.4: 0.92 0.03 0.52 0.00 0.02 0.02 0.41 0.51
-0.2: 0.80 0.02 0.46 0.00 0.02 0.01 0.31 0.49
0.0: 0.63 0.02 0.37 0.00 0.01 0.01 0.25 0.38
0.2: 0.90 0.02 0.54 0.00 0.02 0.02 0.38 0.52
0.4: 0.86 0.02 0.53 0.00 0.01 0.02 0.41 0.45
0.6: 0.83 0.02 0.53 0.00 0.01 0.01 0.38 0.45
0.8: 0.85 0.02 0.56 0.00 0.01 0.01 0.36 0.49
1.0: 0.88 0.01 0.61 0.00 0.01 0.01 0.31 0.57
1.2: 0.76 0.01 0.53 0.00 0.01 0.01 0.34 0.43
1.4: 0.89 0.01 0.65 0.00 0.01 0.02 0.43 0.46
1.6: 1.43 0.01 1.07 0.00 0.01 0.03 0.86 0.57
1.8: 1.81 0.01 1.39 0.00 0.01 0.04 1.16 0.65
2.0: 1.59 0.01 1.24 0.00 0.01 0.03 0.89 0.71
2.2: 1.46 0.01 1.15 0.00 0.01 0.03 0.67 0.79
2.4: 1.43 0.01 1.10 0.01 0.01 0.03 0.62 0.81
2.6: 1.76 0.01 1.36 0.01 0.02 0.05 0.92 0.84
2.8: 1.83 0.01 1.41 0.01 0.02 0.05 0.95 0.89
3.0: 1.75 0.01 1.33 0.01 0.02 0.06 0.80 0.95

F1-2, an ordering of polymorph F1, has 36 atoms in the cell that was calculated.
Its relaxation, from the learned potential's structure, with the volume in Å³/atom, the pressure in GPa, the largest force in eV/Å and the energy in meV/atom above the last step's:
18.062 +0.02 0.372 +2.00
18.062 +0.04 0.357 +1.94
18.062 +0.04 0.361 +1.95
17.993 +0.14 0.062 +0.10
17.993 +0.16 0.065 +0.13
18.024 -0.03 0.023 0.00
Relaxed:
P-3m1; a 4.371, b 4.371, c 39.223, α 90.0, β 90.0, γ 120.0
Ac 2c 0.000 0.000 0.833
Ac 1b 0.000 0.000 0.500
V 2d 0.333 0.667 0.747
V 2d 0.333 0.667 0.979
V 2d 0.333 0.667 0.688
V 2d 0.333 0.667 0.920
V 2d 0.667 0.333 0.960
V 2d 0.667 0.333 0.707
V 1a 0.000 0.000 0.000
V 2c 0.000 0.000 0.732
V 2c 0.000 0.000 0.935
V 2c 0.000 0.000 0.399
V 2d 0.667 0.333 0.646
V 2d 0.667 0.333 0.587
V 2d 0.333 0.667 0.626
V 2c 0.000 0.000 0.667
Sn 2d 0.667 0.333 0.777
Sn 2d 0.667 0.333 0.890
Sn 2d 0.667 0.333 0.444
Ac has 14 neighbours at 3.36–4.37 Å (uncounted ones from 4.21); V has 7 to 14 neighbours at 2.33–3.08 Å (uncounted ones from 3.07); Sn has 10 neighbours at 2.73–3.36 Å.

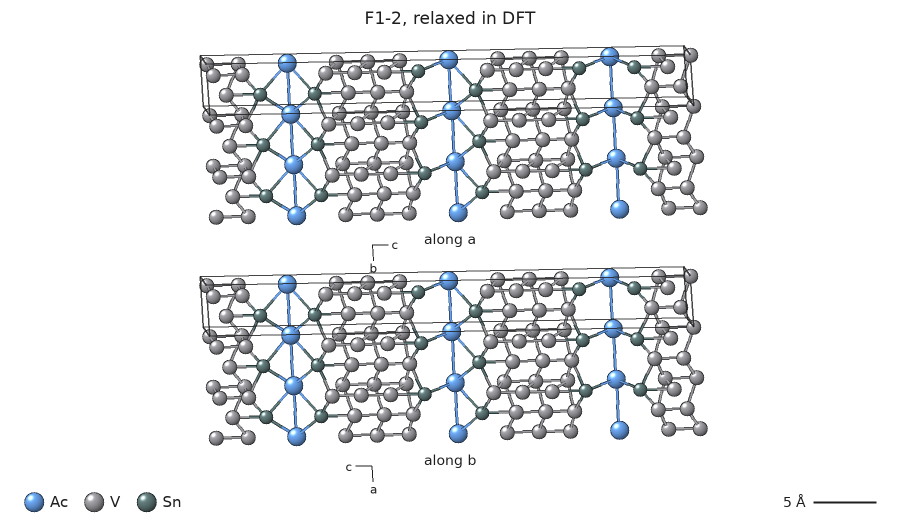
F1-2, relaxed in DFT, seen along a (above) and along b (below), with its conventional cell outlined.

Volume 18.02 Å³/atom. Energy +2.4 meV/atom above DFT's lowest, where the learned potential had +1.3 above its own lowest of these.
On the final k-mesh, 6×6×1, the largest force is 0.114 eV/Å.
It is a metal, with 0.744 states per eV and atom at the Fermi level (0.310 up and 0.434 down), whose weight in the atoms' spheres is 87% V d and 4% V p.
The net moment's size is 8.21 μB for the 36 atoms, with V -1.16 to 1.38 in the atoms' spheres.
The relaxation and the bands in r²SCAN+rVV10 took 4806 s on 60 CPU cores (AMD EPYC), not counting earlier runs of it.
The density of states per eV and atom, smeared by 0.1 eV, against the energy in eV from the Fermi level. An orbital's share counts only what lies in the atoms' spheres. Energies with no states are left out. Columns: total, V p, V d, Sn s, Sn p, up, down.
-8.0: 0.24 0.00 0.01 0.09 0.00 0.09 0.15
-7.8: 0.44 0.01 0.01 0.16 0.00 0.22 0.21
-7.6: 0.19 0.00 0.01 0.07 0.00 0.11 0.08
-7.4: 0.04 0.00 0.00 0.01 0.00 0.03 0.01
-6.4: 0.01 0.00 0.00 0.00 0.00 0.00 0.00
-6.2: 0.02 0.00 0.00 0.00 0.00 0.01 0.01
-6.0: 0.07 0.00 0.00 0.00 0.00 0.04 0.04
-5.8: 0.06 0.00 0.00 0.00 0.00 0.03 0.03
-5.6: 0.02 0.00 0.00 0.00 0.00 0.01 0.01
-5.4: 0.11 0.00 0.00 0.00 0.00 0.06 0.05
-5.2: 0.12 0.00 0.00 0.00 0.00 0.06 0.06
-5.0: 0.05 0.00 0.00 0.00 0.00 0.03 0.03
-4.8: 0.12 0.00 0.01 0.00 0.01 0.10 0.02
-4.6: 0.29 0.01 0.02 0.01 0.02 0.15 0.14
-4.4: 0.27 0.01 0.02 0.01 0.03 0.17 0.10
-4.2: 0.36 0.01 0.03 0.01 0.03 0.15 0.21
-4.0: 0.39 0.01 0.04 0.00 0.04 0.19 0.20
-3.8: 0.40 0.01 0.06 0.00 0.04 0.18 0.22
-3.6: 0.50 0.01 0.10 0.00 0.05 0.25 0.25
-3.4: 0.57 0.02 0.14 0.00 0.05 0.35 0.21
-3.2: 0.71 0.02 0.22 0.00 0.04 0.32 0.39
-3.0: 0.82 0.02 0.30 0.00 0.05 0.46 0.36
-2.8: 0.88 0.03 0.34 0.00 0.05 0.43 0.45
-2.6: 1.01 0.03 0.43 0.00 0.06 0.56 0.46
-2.4: 1.07 0.03 0.47 0.00 0.07 0.61 0.46
-2.2: 0.99 0.03 0.42 0.00 0.08 0.54 0.46
-2.0: 1.32 0.03 0.57 0.00 0.12 0.62 0.71
-1.8: 1.15 0.03 0.56 0.00 0.07 0.54 0.61
-1.6: 1.36 0.04 0.76 0.00 0.04 0.88 0.49
-1.4: 1.66 0.05 0.94 0.00 0.05 0.97 0.69
-1.2: 1.65 0.06 0.92 0.00 0.06 0.88 0.77
-1.0: 1.35 0.05 0.75 0.00 0.04 0.74 0.61
-0.8: 1.33 0.05 0.73 0.00 0.04 0.74 0.59
-0.6: 1.02 0.04 0.53 0.00 0.03 0.53 0.49
-0.4: 0.83 0.02 0.46 0.00 0.02 0.35 0.49
-0.2: 0.81 0.02 0.47 0.00 0.02 0.31 0.50
0.0: 0.70 0.02 0.41 0.00 0.01 0.29 0.41
0.2: 0.86 0.02 0.50 0.00 0.02 0.37 0.49
0.4: 0.89 0.02 0.55 0.00 0.01 0.38 0.51
0.6: 0.82 0.02 0.53 0.00 0.01 0.41 0.41
0.8: 0.91 0.02 0.60 0.00 0.01 0.37 0.54
1.0: 0.82 0.01 0.55 0.00 0.01 0.29 0.53
1.2: 0.73 0.01 0.50 0.00 0.01 0.37 0.35
1.4: 1.05 0.01 0.74 0.00 0.01 0.51 0.54
1.6: 1.57 0.01 1.16 0.00 0.01 0.92 0.64
1.8: 1.62 0.01 1.24 0.00 0.01 1.01 0.61

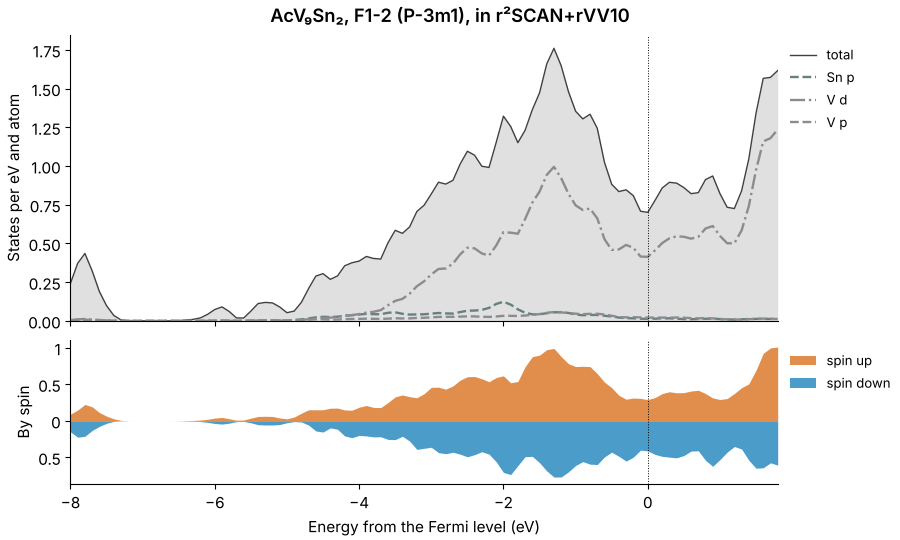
Density of states of F1-2, smeared by 0.1 eV. It is a metal. No bands along a path were calculated for this cell of 36 atoms.

F1-SQS, a special quasirandom structure of polymorph F1, has 36 atoms in the cell that was calculated.
Its relaxation, from the learned potential's structure, with the volume in Å³/atom, the pressure in GPa, the largest force in eV/Å and the energy in meV/atom above the last step's:
18.066 +1.07 0.449 +12.93
18.066 +1.12 0.466 +6.84
18.133 +0.90 0.353 +1.89
18.200 +0.73 0.377 +1.52
18.371 -0.06 0.331 +0.01
18.371 -0.05 0.304 +3.27
18.005 +1.57 0.268 +4.78
18.346 +0.09 0.372 +2.87
18.353 +0.08 0.242 +2.46
18.355 +0.13 0.308 +0.81
18.380 -0.10 0.231 +0.77
18.378 0.00 0.075 0.00
The relaxation didn't finish. Its last structure:
Cm; a 7.540, b 4.353, c 40.320, α 90.0, β 90.0, γ 90.0
Ac 2a 0.334 0.000 0.834
Ac 2a 0.333 0.000 0.502
Ac 2a 0.333 0.000 0.164
V 2a 0.167 0.500 0.750
V 2a 0.167 0.500 0.682
V 2a 0.167 0.500 0.887
V 2a 0.000 0.000 0.981
V 2a 0.000 0.000 0.698
V 2a 0.000 0.000 0.906
V 2a 0.333 0.000 0.996
V 2a 0.333 0.000 0.924
V 2a 0.334 0.000 0.412
V 2a 0.500 0.500 0.637
V 2a 0.167 0.500 0.369
V 2a 0.500 0.500 0.575
V 2a 0.000 0.000 0.445
V 2a 0.166 0.500 0.619
V 2a 0.000 0.000 0.386
V 2a 0.166 0.500 0.559
V 2a 0.333 0.000 0.656
V 2a 0.167 0.500 0.430
V 2a 0.333 0.000 0.592
V 2a 0.167 0.500 0.095
V 2a 0.167 0.500 0.312
V 2a 0.167 0.500 0.247
V 2a 0.000 0.000 0.106
V 2a 0.000 0.000 0.321
V 2a 0.000 0.000 0.049
V 2a 0.334 0.000 0.347
V 2a 0.334 0.000 0.070
Sn 2a 0.167 0.500 0.954
Sn 2a 0.000 0.000 0.777
Sn 2a 0.333 0.000 0.724
Sn 2a 0.167 0.500 0.026
Sn 2a 0.000 0.000 0.219
Sn 2a 0.334 0.000 0.278
Ac has 16 or 20 neighbours at 3.30–4.35 Å (uncounted ones from 4.18); V has 7 to 14 neighbours at 2.29–3.75 Å (uncounted ones from 3.02); Sn has 6 to 14 neighbours at 2.68–3.41 Å (uncounted ones from 3.31).

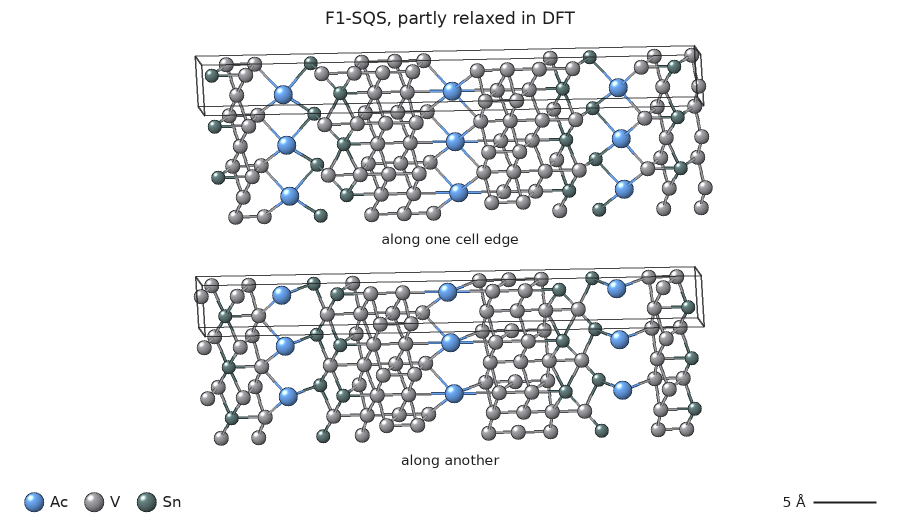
F1-SQS, partly relaxed in DFT, seen along one cell edge (above) and along another (below), with its smallest cell outlined.

Volume 18.38 Å³/atom. Energy +277.7 meV/atom above DFT's lowest, where the learned potential had +268.1 above its own lowest of these.
On the final k-mesh, 6×6×1, the largest force is 0.449 eV/Å.
It is a metal, with 0.809 states per eV and atom at the Fermi level (0.479 up and 0.331 down), whose weight in the atoms' spheres is 84% V d, 4% V p, 4% Sn p and 4% Ac d.
The net moment's size is 3.40 μB for the 36 atoms, with V -1.65 to 1.81, Sn -0.14 to 0.02 and Ac -0.04 to 0.14 in the atoms' spheres.
The relaxation and the bands in r²SCAN+rVV10 took 13794 s on 60 CPU cores (AMD EPYC), not counting earlier runs of it.
The density of states per eV and atom, smeared by 0.1 eV, against the energy in eV from the Fermi level. An orbital's share counts only what lies in the atoms' spheres. Energies with no states are left out. Columns: total, V d, Sn s, Sn p, up, down.
-8.0: 0.06 0.00 0.02 0.00 0.03 0.03
-7.8: 0.09 0.00 0.03 0.00 0.04 0.05
-7.6: 0.09 0.00 0.03 0.00 0.03 0.06
-7.4: 0.19 0.01 0.06 0.01 0.09 0.10
-7.2: 0.18 0.01 0.07 0.00 0.08 0.11
-7.0: 0.08 0.00 0.03 0.00 0.07 0.01
-6.8: 0.01 0.00 0.00 0.00 0.01 0.00
-6.4: 0.01 0.00 0.00 0.00 0.00 0.00
-6.2: 0.02 0.00 0.00 0.00 0.01 0.01
-6.0: 0.07 0.00 0.00 0.00 0.03 0.03
-5.8: 0.07 0.00 0.00 0.01 0.04 0.03
-5.6: 0.10 0.00 0.00 0.01 0.04 0.06
-5.4: 0.16 0.01 0.00 0.02 0.09 0.08
-5.2: 0.13 0.01 0.00 0.01 0.07 0.06
-5.0: 0.12 0.01 0.00 0.02 0.06 0.06
-4.8: 0.21 0.01 0.00 0.03 0.10 0.11
-4.6: 0.27 0.02 0.01 0.04 0.15 0.12
-4.4: 0.33 0.03 0.01 0.04 0.16 0.16
-4.2: 0.35 0.04 0.01 0.04 0.18 0.17
-4.0: 0.19 0.02 0.00 0.02 0.10 0.09
-3.8: 0.35 0.05 0.00 0.05 0.18 0.17
-3.6: 0.37 0.06 0.00 0.05 0.18 0.19
-3.4: 0.41 0.09 0.00 0.04 0.20 0.21
-3.2: 0.65 0.17 0.00 0.07 0.33 0.32
-3.0: 0.75 0.24 0.00 0.07 0.36 0.39
-2.8: 0.85 0.30 0.00 0.07 0.44 0.40
-2.6: 0.88 0.35 0.00 0.05 0.44 0.44
-2.4: 0.84 0.35 0.00 0.03 0.42 0.42
-2.2: 0.97 0.44 0.00 0.03 0.50 0.47
-2.0: 1.06 0.51 0.00 0.03 0.54 0.52
-1.8: 1.14 0.58 0.00 0.03 0.54 0.60
-1.6: 1.45 0.78 0.00 0.04 0.72 0.73
-1.4: 1.52 0.85 0.00 0.04 0.76 0.76
-1.2: 1.58 0.89 0.00 0.04 0.81 0.77
-1.0: 1.47 0.81 0.00 0.04 0.77 0.71
-0.8: 1.38 0.76 0.00 0.04 0.76 0.62
-0.6: 1.26 0.71 0.00 0.03 0.66 0.60
-0.4: 1.24 0.70 0.00 0.03 0.63 0.60
-0.2: 1.10 0.61 0.00 0.03 0.56 0.54
0.0: 0.71 0.39 0.00 0.02 0.45 0.26
0.2: 0.86 0.48 0.00 0.02 0.50 0.36
0.4: 0.89 0.52 0.00 0.02 0.48 0.42
0.6: 0.97 0.58 0.00 0.02 0.51 0.45
0.8: 1.03 0.65 0.00 0.01 0.60 0.43
1.0: 0.88 0.57 0.00 0.01 0.44 0.44
1.2: 0.80 0.54 0.00 0.01 0.36 0.44
1.4: 1.13 0.78 0.00 0.01 0.47 0.65
1.6: 1.28 0.92 0.00 0.01 0.52 0.76
1.8: 1.49 1.10 0.00 0.02 0.72 0.77
2.0: 1.53 1.14 0.00 0.02 0.69 0.84

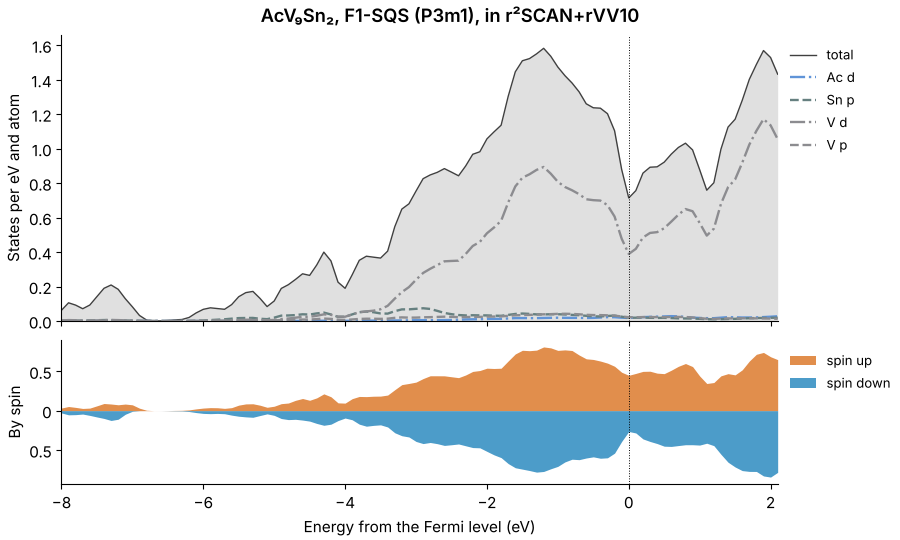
Density of states of F1-SQS, smeared by 0.1 eV. It is a metal. No bands along a path were calculated for this cell of 36 atoms.

S11, an ordered state, has 12 atoms in the cell that was calculated.
Its relaxation, from the learned potential's structure, with the volume in Å³/atom, the pressure in GPa, the largest force in eV/Å and the energy in meV/atom above the last step's:
18.266 +0.56 0.415 +4.96
18.213 +0.50 0.143 +0.66
18.281 +0.14 0.026 0.00
18.311 -0.02 0.007 0.00
Relaxed:
R-3m; a 4.361, b 4.361, c 40.026, α 90.0, β 90.0, γ 120.0
Ac 3b 0.667 0.333 0.833
V 6c 0.667 0.333 0.687
V 3a 0.000 0.000 0.000
V 6c 0.333 0.667 0.734
V 6c 0.000 0.000 0.708
V 6c 0.667 0.333 0.922
Sn 6c 0.333 0.667 0.890
Ac has 14 neighbours at 3.40–4.36 Å; V has 7 to 14 neighbours at 2.30–3.57 Å (uncounted ones from 3.04); Sn has 10 neighbours at 2.75–3.40 Å.

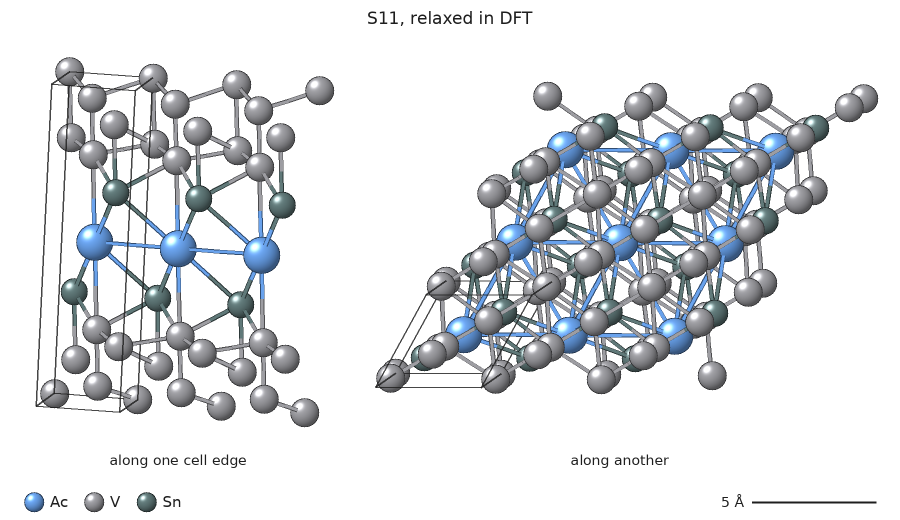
S11, relaxed in DFT, seen along one cell edge (left) and along another (right), with its smallest cell outlined.

Volume 18.31 Å³/atom. Energy +47.4 meV/atom above DFT's lowest, where the learned potential had +34.0 above its own lowest of these.
On the final k-mesh, 9×9×3, the largest force is 0.032 eV/Å.
It is a metal, with 0.694 states per eV and atom at the Fermi level (0.234 up and 0.460 down), whose weight in the atoms' spheres is 87% V d, 4% V p and 3% Ac d.
The net moment's size is 3.35 μB for the 12 atoms, with V -1.18 to 1.18 in the atoms' spheres.
The relaxation and the bands in r²SCAN+rVV10 took 20049 s on 16 CPU cores (Intel(R) Xeon(R) Processor).
The bands nearest the Fermi level, in eV from it, for the up spin:
Γ: -1.49 -1.38 -1.38 -1.13 -0.94 -0.94 -0.66 -0.66 0.21 0.54 0.54 0.60 0.60 0.61 0.81 1.23
T: -1.38 -1.38 -1.24 -1.19 -0.96 -0.96 -0.57 -0.57 0.09 0.26 0.26 0.57 0.85 0.85 1.31 1.31
H_2: -1.23 -1.17 -1.07 -0.96 -0.89 -0.86 -0.76 -0.75 -0.60 -0.21 -0.06 0.13 0.25 0.83 0.83 1.18
H_0: -1.23 -1.17 -1.07 -0.96 -0.89 -0.86 -0.76 -0.75 -0.60 -0.21 -0.06 0.13 0.25 0.83 0.83 1.18
L: -1.56 -1.40 -1.34 -1.07 -1.04 -0.74 -0.57 -0.31 -0.23 -0.06 0.10 0.32 0.63 0.92 1.11 1.21
S_0: -1.22 -1.16 -1.07 -0.96 -0.90 -0.86 -0.76 -0.74 -0.60 -0.21 -0.05 0.12 0.24 0.80 0.86 1.17
S_2: -1.22 -1.16 -1.07 -0.96 -0.90 -0.86 -0.76 -0.74 -0.60 -0.21 -0.05 0.12 0.24 0.80 0.86 1.18
F: -1.46 -1.45 -1.41 -1.31 -1.01 -0.74 -0.56 -0.47 -0.03 -0.03 0.32 0.44 0.63 0.87 1.11 1.21
0.25 of the way from Γ to T: -1.43 -1.38 -1.38 -1.14 -0.94 -0.94 -0.64 -0.64 0.18 0.46 0.46 0.61 0.69 0.69 0.87 1.24
0.5 of the way from Γ to T: -1.38 -1.38 -1.34 -1.14 -0.95 -0.95 -0.61 -0.61 0.14 0.35 0.35 0.60 0.78 0.78 1.04 1.26
0.75 of the way from Γ to T: -1.38 -1.38 -1.27 -1.16 -0.96 -0.96 -0.58 -0.58 0.10 0.28 0.28 0.58 0.83 0.83 1.25 1.29
0.25 of the way from T to H_2: -1.40 -1.29 -1.15 -1.15 -1.03 -0.90 -0.73 -0.63 -0.40 0.24 0.28 0.62 0.81 0.84 1.02 1.43
0.5 of the way from T to H_2: -1.51 -1.32 -1.18 -1.13 -1.00 -0.98 -0.72 -0.61 -0.52 0.05 0.18 0.74 0.77 0.97 1.09 1.35
0.75 of the way from T to H_2: -1.27 -1.27 -1.17 -1.09 -0.95 -0.85 -0.81 -0.65 -0.42 -0.32 0.10 0.52 0.73 0.80 0.89 1.18
0.25 of the way from H_0 to L: -1.27 -1.22 -1.10 -1.03 -0.88 -0.86 -0.71 -0.69 -0.53 -0.17 0.03 0.19 0.29 0.66 0.98 1.26
0.5 of the way from H_0 to L: -1.39 -1.34 -1.24 -1.14 -0.98 -0.83 -0.57 -0.45 -0.45 -0.06 0.19 0.36 0.45 0.48 1.03 1.12
0.75 of the way from H_0 to L: -1.50 -1.40 -1.36 -1.14 -1.04 -0.77 -0.56 -0.33 -0.31 -0.03 0.17 0.32 0.55 0.82 0.95 1.25
0.25 of the way from L to Γ: -1.43 -1.40 -1.25 -1.17 -1.01 -0.89 -0.45 -0.38 -0.23 -0.04 0.18 0.43 0.60 0.94 1.15 1.24
0.5 of the way from L to Γ: -1.43 -1.35 -1.22 -1.20 -0.97 -0.85 -0.85 -0.56 -0.20 0.18 0.27 0.50 0.59 1.00 1.11 1.33
0.75 of the way from L to Γ: -1.36 -1.36 -1.32 -1.14 -1.00 -0.73 -0.72 -0.63 -0.38 0.35 0.45 0.60 0.63 0.82 0.94 1.37
0.25 of the way from Γ to S_0: -1.41 -1.32 -1.27 -1.15 -1.04 -0.75 -0.67 -0.64 -0.49 0.28 0.48 0.56 0.77 0.77 0.96 1.35
0.5 of the way from Γ to S_0: -1.34 -1.32 -1.30 -1.16 -1.08 -0.91 -0.81 -0.55 -0.41 -0.01 0.37 0.45 0.89 1.11 1.14 1.27
0.75 of the way from Γ to S_0: -1.31 -1.23 -1.17 -1.05 -0.93 -0.84 -0.80 -0.59 -0.47 -0.33 0.20 0.43 0.68 0.75 0.91 1.33
0.25 of the way from S_2 to F: -1.33 -1.20 -1.09 -1.02 -0.94 -0.84 -0.78 -0.61 -0.53 -0.28 0.14 0.18 0.33 0.81 0.81 1.12
0.5 of the way from S_2 to F: -1.39 -1.29 -1.20 -1.08 -0.99 -0.78 -0.76 -0.47 -0.32 -0.23 0.32 0.38 0.47 0.66 0.82 1.17
0.75 of the way from S_2 to F: -1.45 -1.35 -1.30 -1.27 -0.98 -0.75 -0.62 -0.47 -0.11 -0.11 0.33 0.50 0.53 0.83 0.86 1.31
0.25 of the way from F to Γ: -1.44 -1.43 -1.27 -1.20 -0.95 -0.88 -0.50 -0.37 -0.26 -0.18 0.34 0.64 0.67 0.88 1.11 1.26
0.5 of the way from F to Γ: -1.43 -1.32 -1.31 -1.18 -0.96 -0.88 -0.84 -0.56 -0.27 0.14 0.25 0.63 0.67 0.96 1.16 1.23
0.75 of the way from F to Γ: -1.35 -1.33 -1.33 -1.12 -0.99 -0.74 -0.72 -0.67 -0.38 0.35 0.46 0.60 0.67 0.81 0.96 1.35
The bands nearest the Fermi level, in eV from it, for the down spin:
Γ: -1.66 -1.63 -1.45 -1.45 -0.71 -0.48 -0.48 -0.42 0.02 0.02 0.51 0.51 0.65 0.65 0.81 0.93
T: -1.61 -1.61 -1.46 -1.46 -0.52 -0.37 -0.34 -0.34 -0.22 -0.22 0.56 0.56 0.65 0.65 0.71 0.97
H_2: -1.35 -1.16 -1.15 -1.02 -0.87 -0.86 -0.74 -0.72 -0.46 -0.45 0.05 0.20 0.20 0.31 0.62 0.70
H_0: -1.35 -1.16 -1.15 -1.02 -0.87 -0.86 -0.74 -0.72 -0.46 -0.45 0.05 0.20 0.20 0.31 0.62 0.70
L: -1.49 -1.37 -1.29 -1.25 -1.19 -1.00 -0.73 -0.38 -0.27 -0.22 -0.16 -0.05 -0.04 0.40 0.81 0.84
S_0: -1.35 -1.16 -1.15 -1.02 -0.88 -0.85 -0.74 -0.73 -0.46 -0.45 0.05 0.19 0.21 0.31 0.63 0.70
S_2: -1.35 -1.16 -1.15 -1.02 -0.88 -0.85 -0.74 -0.73 -0.46 -0.45 0.05 0.19 0.21 0.31 0.63 0.70
F: -1.47 -1.39 -1.29 -1.28 -1.24 -0.80 -0.65 -0.60 -0.38 -0.29 -0.15 0.23 0.30 0.41 0.69 0.72
0.25 of the way from Γ to T: -1.65 -1.65 -1.45 -1.45 -0.68 -0.47 -0.47 -0.41 -0.01 -0.01 0.52 0.52 0.65 0.65 0.79 0.94
0.5 of the way from Γ to T: -1.64 -1.64 -1.45 -1.45 -0.61 -0.43 -0.43 -0.39 -0.08 -0.08 0.54 0.54 0.65 0.65 0.74 0.95
0.75 of the way from Γ to T: -1.62 -1.62 -1.45 -1.45 -0.54 -0.38 -0.38 -0.37 -0.17 -0.17 0.55 0.55 0.65 0.65 0.72 0.96
0.25 of the way from T to H_2: -1.56 -1.43 -1.36 -1.28 -0.59 -0.56 -0.50 -0.37 -0.27 -0.27 0.31 0.41 0.49 0.70 0.75 0.89
0.5 of the way from T to H_2: -1.47 -1.36 -1.14 -1.10 -1.05 -1.00 -0.84 -0.73 -0.17 0.03 0.10 0.27 0.36 0.51 0.73 0.88
0.75 of the way from T to H_2: -1.41 -1.26 -1.26 -1.24 -0.98 -0.88 -0.87 -0.68 -0.24 -0.20 -0.08 0.27 0.30 0.48 0.51 0.73
0.25 of the way from H_0 to L: -1.36 -1.20 -1.15 -1.07 -0.99 -0.84 -0.77 -0.73 -0.40 -0.38 0.02 0.10 0.27 0.35 0.67 0.72
0.5 of the way from H_0 to L: -1.42 -1.25 -1.23 -1.16 -1.15 -0.94 -0.79 -0.58 -0.35 -0.29 -0.04 0.10 0.22 0.29 0.75 0.79
0.75 of the way from H_0 to L: -1.52 -1.31 -1.24 -1.23 -1.22 -1.01 -0.75 -0.42 -0.34 -0.25 -0.07 -0.05 0.09 0.35 0.78 0.81
0.25 of the way from L to Γ: -1.54 -1.40 -1.35 -1.14 -1.08 -0.98 -0.75 -0.52 -0.33 -0.06 -0.01 0.21 0.22 0.47 0.59 0.85
0.5 of the way from L to Γ: -1.59 -1.49 -1.15 -1.03 -0.95 -0.81 -0.78 -0.54 -0.37 0.06 0.23 0.27 0.48 0.61 0.65 0.84
0.75 of the way from L to Γ: -1.59 -1.53 -1.43 -1.28 -0.60 -0.59 -0.59 -0.27 -0.22 -0.21 0.31 0.43 0.60 0.66 0.77 0.91
0.25 of the way from Γ to S_0: -1.50 -1.49 -1.38 -1.28 -0.65 -0.61 -0.59 -0.29 -0.28 -0.19 0.26 0.34 0.59 0.63 0.84 0.95
0.5 of the way from Γ to S_0: -1.42 -1.37 -1.17 -1.10 -1.07 -1.01 -0.90 -0.67 -0.27 0.03 0.08 0.33 0.39 0.51 0.77 0.84
0.75 of the way from Γ to S_0: -1.38 -1.32 -1.22 -1.15 -1.13 -0.91 -0.79 -0.77 -0.28 -0.18 -0.12 0.29 0.34 0.37 0.72 0.75
0.25 of the way from S_2 to F: -1.30 -1.27 -1.16 -1.08 -1.04 -0.80 -0.76 -0.66 -0.40 -0.37 -0.02 0.14 0.20 0.42 0.64 0.74
0.5 of the way from S_2 to F: -1.46 -1.28 -1.19 -1.19 -1.11 -0.92 -0.66 -0.62 -0.39 -0.20 -0.08 0.04 0.22 0.55 0.66 0.73
0.75 of the way from S_2 to F: -1.52 -1.30 -1.28 -1.27 -1.17 -0.90 -0.62 -0.58 -0.39 -0.23 -0.13 0.08 0.35 0.44 0.67 0.73
0.25 of the way from F to Γ: -1.55 -1.49 -1.35 -1.25 -1.09 -0.81 -0.80 -0.48 -0.39 -0.12 0.02 0.23 0.33 0.47 0.57 0.86
0.5 of the way from F to Γ: -1.53 -1.47 -1.20 -1.03 -0.91 -0.86 -0.76 -0.66 -0.37 0.11 0.19 0.25 0.40 0.66 0.68 0.90
0.75 of the way from F to Γ: -1.60 -1.52 -1.45 -1.29 -0.61 -0.57 -0.56 -0.26 -0.26 -0.23 0.30 0.43 0.59 0.65 0.80 0.91
The density of states per eV and atom, smeared by 0.1 eV, against the energy in eV from the Fermi level. An orbital's share counts only what lies in the atoms' spheres. Energies with no states are left out. Columns: total, V p, V d, Sn s, Sn p, up, down.
-8.0: 0.34 0.01 0.01 0.12 0.00 0.14 0.19
-7.8: 0.34 0.01 0.01 0.12 0.00 0.17 0.17
-7.6: 0.24 0.00 0.01 0.09 0.00 0.14 0.10
-7.4: 0.03 0.00 0.00 0.01 0.00 0.03 0.00
-6.4: 0.01 0.00 0.00 0.00 0.00 0.01 0.00
-6.2: 0.04 0.00 0.00 0.00 0.00 0.02 0.02
-6.0: 0.05 0.00 0.00 0.00 0.00 0.03 0.02
-5.8: 0.07 0.00 0.00 0.00 0.00 0.04 0.04
-5.6: 0.04 0.00 0.00 0.00 0.00 0.03 0.02
-5.4: 0.10 0.00 0.00 0.00 0.00 0.05 0.05
-5.2: 0.06 0.00 0.00 0.00 0.00 0.02 0.03
-5.0: 0.11 0.00 0.00 0.00 0.00 0.09 0.02
-4.8: 0.18 0.01 0.01 0.00 0.01 0.09 0.08
-4.6: 0.20 0.01 0.01 0.00 0.02 0.13 0.07
-4.4: 0.35 0.01 0.03 0.01 0.03 0.21 0.13
-4.2: 0.34 0.01 0.03 0.01 0.03 0.14 0.21
-4.0: 0.32 0.01 0.04 0.00 0.03 0.14 0.18
-3.8: 0.48 0.02 0.08 0.00 0.05 0.24 0.24
-3.6: 0.60 0.02 0.13 0.01 0.06 0.36 0.24
-3.4: 0.53 0.01 0.14 0.00 0.04 0.31 0.23
-3.2: 0.66 0.02 0.21 0.00 0.04 0.33 0.32
-3.0: 0.84 0.02 0.31 0.00 0.05 0.42 0.42
-2.8: 1.02 0.03 0.40 0.00 0.05 0.53 0.49
-2.6: 1.09 0.03 0.47 0.00 0.06 0.65 0.44
-2.4: 1.10 0.03 0.47 0.00 0.07 0.59 0.51
-2.2: 1.13 0.03 0.46 0.00 0.09 0.50 0.62
-2.0: 1.14 0.03 0.51 0.00 0.09 0.48 0.66
-1.8: 1.25 0.03 0.67 0.00 0.06 0.78 0.47
-1.6: 1.52 0.04 0.87 0.00 0.05 1.01 0.50
-1.4: 1.72 0.05 0.98 0.00 0.05 0.98 0.73
-1.2: 1.63 0.05 0.92 0.00 0.05 0.88 0.75
-1.0: 1.13 0.04 0.61 0.00 0.04 0.60 0.53
-0.8: 1.12 0.04 0.61 0.00 0.04 0.56 0.56
-0.6: 0.90 0.04 0.45 0.00 0.04 0.48 0.42
-0.4: 0.79 0.03 0.42 0.00 0.02 0.41 0.38
-0.2: 0.83 0.03 0.47 0.00 0.02 0.33 0.49
0.0: 0.63 0.02 0.37 0.00 0.01 0.18 0.45
0.2: 0.87 0.02 0.52 0.00 0.02 0.36 0.51
0.4: 0.94 0.02 0.57 0.00 0.01 0.37 0.57
0.6: 0.91 0.02 0.57 0.00 0.01 0.42 0.49
0.8: 1.15 0.02 0.73 0.00 0.02 0.45 0.70
1.0: 0.98 0.01 0.65 0.00 0.01 0.42 0.57
1.2: 0.85 0.01 0.57 0.00 0.01 0.45 0.40
1.4: 1.25 0.01 0.87 0.00 0.01 0.72 0.52
1.6: 1.57 0.01 1.15 0.00 0.02 1.01 0.56

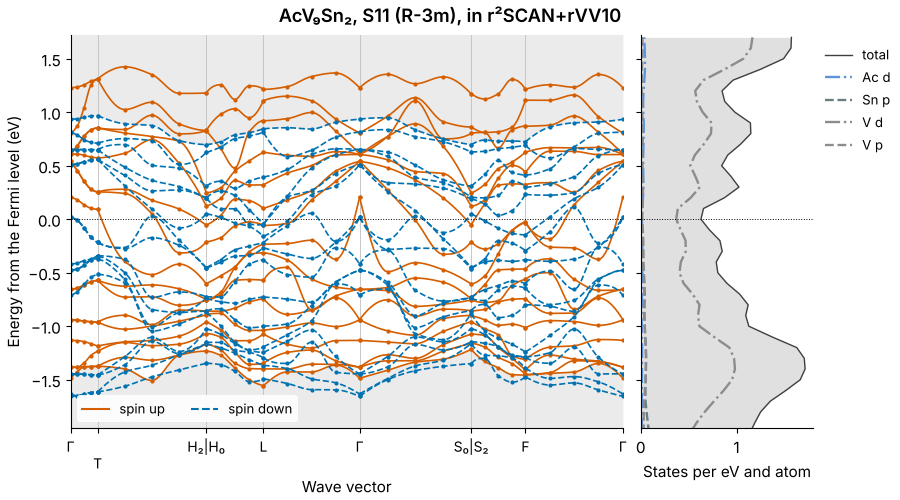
Bands and density of states of S11, in its cell of 12 atoms. It is a metal. Dots are calculated levels and lines join them in order of energy; only 16 bands round the Fermi level were kept for each spin, and any others lie in the grey areas.
